# Infrared spectrum and reflectivity: CaAlSClO, polymorph S2

The nominal charges in CaAlSClO are Ca +2, Al +3, S -2, Cl -1 and O -2.

## The lines

A vibration absorbs infrared light if it moves charge. Its dipole p is the sum over the atoms of the Born charge times the mass-weighted eigenvector over the root of the mass. The modes are from r²SCAN+rVV10 and the Born charges from r²SCAN, both in our DFT code. A line's strength, averaged over directions, is 974.88 |p|² in km/mol of cells, with p in e/√amu. For the strongest, at 801 cm⁻¹ (A), that is 974.88 × 2.47300 = 2410.9 km/mol, or 200.9 for each of the cell's 12 formula units.

| cm⁻¹ | µm | Symmetry | Strength (km/mol per formula unit) | Share of all (%) | Share along x, y, z (%) | Kinetic energy and motion |
| --- | --- | --- | --- | --- | --- | --- |
| 40.4 | 247.4 | A | 1.05 | 0.0 | 77 13 10 | Cl 53%, Ca 19% |
| 40.9 | 244.4 | A | 0.377 | 0.0 | 57 0 43 | Cl 66%, Ca 24% |
| 48.4 | 206.5 | A | 0.232 | 0.0 | 0 0 100 | Ca 39%, Cl 39%, S 22% |
| 50.6 | 197.8 | A | 0.0477 | 0.0 | 42 10 48 | Cl 38%, Ca 23%, S 16% |
| 53.5 | 187.0 | A | 0.0270 | 0.0 | 1 35 64 | Cl 59%, Ca 26% |
| 59.3 | 168.6 | A | 2.59 | 0.1 | 52 34 13 | Cl 39%, Ca 25% |
| 61.9 | 161.5 | A | 0.895 | 0.0 | 19 0 80 | Cl 41%, Ca 28%, S 25% |
| 64.7 | 154.7 | A | 0.637 | 0.0 | 84 12 4 | Cl 59%, Ca 15% |
| 71.2 | 140.4 | A | 0.156 | 0.0 | 92 0 8 | Cl 45%, Ca 34% |
| 73.0 | 137.0 | A | 1.59 | 0.1 | 19 32 49 | Cl 69%, Ca 19% |
| 75.1 | 133.1 | A | 1.81 | 0.1 | 19 45 36 | Ca 37%, S 28%, Cl 22% |
| 76.4 | 130.9 | A | 2.20 | 0.1 | 95 4 1 | Cl 49%, Ca 26% |
| 78.9 | 126.7 | A | 0.0482 | 0.0 | 31 58 11 | Cl 53%, Ca 25%, S 17% |
| 79.9 | 125.2 | A | 3.39 | 0.1 | 2 46 52 | Cl 36%, Ca 32%, S 22% |
| 82.2 | 121.7 | A | 1.58 | 0.1 | 0 56 44 | Ca 35%, S 31%, Cl 30% |
| 82.7 | 120.9 | A | 2.82 | 0.1 | 2 80 18 | Cl 38%, Ca 35%, S 18% |
| 87.1 | 114.8 | A | 0.417 | 0.0 | 0 46 54 | Ca 51%, Cl 24%, S 20% |
| 88.7 | 112.8 | A | 0.821 | 0.0 | 67 4 29 | Cl 41%, Ca 39%, S 16% |
| 91.9 | 108.8 | A | 2.02 | 0.1 | 6 23 71 | Ca 45%, Cl 27%, S 23% |
| 94.2 | 106.2 | A | 2.00 | 0.1 | 70 30 0 | Cl 48%, Ca 34%, S 17% |
| 97.2 | 102.9 | A | 2.08 | 0.1 | 46 2 52 | Ca 42%, Cl 28%, S 26% |
| 98.7 | 101.3 | A | 0.927 | 0.0 | 93 0 7 | Cl 40%, Ca 34%, S 20% |
| 101.5 | 98.5 | A | 2.82 | 0.1 | 20 61 19 | Ca 44%, Cl 38%, S 16% |
| 102.7 | 97.3 | A | 0.306 | 0.0 | 90 2 8 | Cl 38%, Ca 33%, S 19% |
| 104.7 | 95.5 | A | 2.89 | 0.1 | 1 35 64 | Cl 47%, Ca 27%, S 15% |
| 107.9 | 92.7 | A | 2.13 | 0.1 | 9 31 61 | Ca 38%, Cl 35%, S 19% |
| 110.4 | 90.6 | A | 1.55 | 0.1 | 3 76 21 | Cl 61%, Ca 31% |
| 112.6 | 88.8 | A | 0.0812 | 0.0 | 94 6 1 | Cl 52%, Ca 37% |
| 113.5 | 88.1 | A | 2.60 | 0.1 | 82 12 6 | Cl 37%, Ca 33%, S 21% |
| 116.7 | 85.7 | A | 0.929 | 0.0 | 54 46 0 | Cl 52%, Ca 27% |
| 119.7 | 83.6 | A | 0.314 | 0.0 | 19 80 0 | Cl 47%, Ca 25%, S 20% |
| 122.4 | 81.7 | A | 0.229 | 0.0 | 83 17 0 | Cl 41%, Ca 35%, S 20% |
| 124.5 | 80.3 | A | 0.184 | 0.0 | 18 16 66 | Cl 53%, Ca 34% |
| 125.9 | 79.4 | A | 0.750 | 0.0 | 10 7 83 | Cl 53%, Ca 29% |
| 129.2 | 77.4 | A | 2.82 | 0.1 | 34 66 0 | Cl 53%, S 25% |
| 129.9 | 77.0 | A | 8.95 | 0.4 | 49 51 0 | Cl 55%, Ca 22%, S 17% |
| 130.8 | 76.5 | A | 5.46 | 0.2 | 61 39 1 | Cl 44%, Ca 31%, S 16% |
| 133.7 | 74.8 | A | 2.83 | 0.1 | 63 0 36 | Cl 42%, Ca 28%, S 22% |
| 135.0 | 74.1 | A | 1.52 | 0.1 | 76 23 0 | Cl 45%, S 24%, Ca 23% |
| 135.6 | 73.7 | A | 0.431 | 0.0 | 18 78 4 | Cl 38%, Ca 28%, S 27% |
| 136.4 | 73.3 | A | 3.95 | 0.2 | 26 33 41 | Cl 41%, Ca 26%, S 21% |
| 138.4 | 72.3 | A | 2.76 | 0.1 | 21 60 19 | S 36%, Cl 27%, Ca 24% |
| 142.9 | 70.0 | A | 7.07 | 0.3 | 4 13 83 | S 31%, Cl 29%, Ca 24% |
| 143.3 | 69.8 | A | 0.585 | 0.0 | 2 79 19 | Cl 37%, S 31%, Ca 22% |
| 147.5 | 67.8 | A | 2.55 | 0.1 | 9 58 33 | Ca 38%, Cl 28%, S 27% |
| 148.4 | 67.4 | A | 1.99 | 0.1 | 21 33 46 | S 35%, Cl 26%, Ca 24% |
| 151.8 | 65.9 | A | 0.124 | 0.0 | 36 55 9 | Ca 34%, Cl 29%, S 25% |
| 152.7 | 65.5 | A | 0.111 | 0.0 | 39 7 55 | Cl 46%, Ca 25%, S 22% |
| 156.9 | 63.7 | A | 0.984 | 0.0 | 44 10 46 | S 36%, Ca 31%, Cl 24% |
| 157.7 | 63.4 | A | 1.99 | 0.1 | 0 85 15 | S 38%, Cl 28%, Ca 19% |
| 160.8 | 62.2 | A | 5.90 | 0.3 | 1 31 68 | S 33%, Cl 24%, Ca 22% |
| 162.5 | 61.6 | A | 5.98 | 0.3 | 0 73 27 | S 27%, Ca 24%, Al 21% |
| 163.9 | 61.0 | A | 2.75 | 0.1 | 1 72 27 | S 32%, Cl 29%, Ca 28% |
| 165.8 | 60.3 | A | 0.166 | 0.0 | 1 16 83 | S 43%, Cl 26%, Ca 19% |
| 167.1 | 59.8 | A | 0.951 | 0.0 | 1 6 93 | Cl 44%, Ca 18%, Al 15% |
| 168.2 | 59.5 | A | 9.40 | 0.4 | 13 84 3 | Cl 49%, Ca 27%, S 16% |
| 170.8 | 58.5 | A | 2.09 | 0.1 | 53 41 6 | Cl 29%, Ca 21%, Al 20% |
| 172.6 | 57.9 | A | 1.12 | 0.0 | 12 8 80 | S 32%, Ca 24%, Al 21% |
| 174.5 | 57.3 | A | 1.27 | 0.1 | 2 82 16 | Cl 28%, Ca 22%, S 21% |
| 176.8 | 56.6 | A | 3.82 | 0.2 | 86 8 6 | Cl 31%, S 26%, Ca 16% |
| 178.9 | 55.9 | A | 3.74 | 0.2 | 83 4 12 | Cl 30%, S 29%, Ca 26% |
| 180.7 | 55.3 | A | 1.32 | 0.1 | 81 8 11 | Cl 30%, S 29%, Ca 23% |
| 183.2 | 54.6 | A | 2.40 | 0.1 | 92 5 3 | Cl 43%, Ca 30%, S 19% |
| 186.3 | 53.7 | A | 2.34 | 0.1 | 36 63 1 | S 41%, Ca 25%, Cl 16% |
| 187.5 | 53.3 | A | 6.00 | 0.3 | 0 97 3 | S 31%, Ca 28%, Cl 23% |
| 188.6 | 53.0 | A | 7.53 | 0.3 | 22 73 5 | Cl 26%, S 26%, Al 21% |
| 190.8 | 52.4 | A | 3.46 | 0.2 | 66 15 19 | S 29%, Ca 25%, Cl 19% |
| 191.5 | 52.2 | A | 9.07 | 0.4 | 74 0 26 | S 31%, Ca 29%, Cl 20% |
| 193.8 | 51.6 | A | 1.13 | 0.0 | 50 9 41 | Ca 36%, Cl 26%, S 22% |
| 196.3 | 51.0 | A | 16.1 | 0.7 | 20 68 13 | Cl 34%, S 27%, Ca 27% |
| 198.0 | 50.5 | A | 18.1 | 0.8 | 6 53 41 | Cl 33%, S 31%, Ca 18% |
| 199.7 | 50.1 | A | 3.59 | 0.2 | 16 48 36 | S 39%, Cl 33%, Ca 17% |
| 202.0 | 49.5 | A | 3.63 | 0.2 | 87 8 5 | S 46%, Cl 26%, Ca 17% |
| 203.2 | 49.2 | A | 2.39 | 0.1 | 2 34 64 | Cl 34%, S 26%, Ca 25% |
| 204.0 | 49.0 | A | 7.98 | 0.3 | 16 23 61 | Cl 25%, S 25%, Al 21% |
| 206.3 | 48.5 | A | 5.37 | 0.2 | 8 47 44 | Ca 26%, S 24%, Cl 22% |
| 208.9 | 47.9 | A | 14.8 | 0.6 | 27 67 6 | S 36%, Ca 31%, Cl 16% |
| 210.3 | 47.5 | A | 9.12 | 0.4 | 9 15 76 | Cl 33%, Ca 26%, S 17% |
| 211.0 | 47.4 | A | 9.00 | 0.4 | 39 0 61 | S 30%, Al 25%, Ca 20% |
| 213.5 | 46.8 | A | 2.12 | 0.1 | 88 10 1 | Al 43%, O 23%, S 17% |
| 216.4 | 46.2 | A | 2.04 | 0.1 | 4 3 93 | S 32%, Cl 28%, Ca 26% |
| 218.6 | 45.7 | A | 28.1 | 1.2 | 51 14 35 | Ca 32%, Cl 27%, S 26% |
| 221.7 | 45.1 | A | 3.29 | 0.1 | 90 0 10 | Ca 34%, Cl 30%, S 23% |
| 228.6 | 43.7 | A | 17.7 | 0.8 | 14 77 9 | Ca 34%, S 27%, Cl 25% |
| 230.5 | 43.4 | A | 12.6 | 0.5 | 77 7 16 | Ca 33%, S 30%, Cl 24% |
| 233.0 | 42.9 | A | 41.6 | 1.8 | 2 18 80 | Ca 40%, S 21%, Cl 17% |
| 233.4 | 42.8 | A | 49.2 | 2.1 | 89 5 6 | Ca 41%, Cl 24%, S 22% |
| 235.9 | 42.4 | A | 10.6 | 0.5 | 40 15 45 | Ca 34%, Al 21%, Cl 17% |
| 237.7 | 42.1 | A | 23.7 | 1.0 | 8 36 56 | Ca 31%, S 28%, Cl 20% |
| 238.9 | 41.9 | A | 9.84 | 0.4 | 71 0 29 | Ca 42%, S 26%, Cl 25% |
| 239.6 | 41.7 | A | 32.4 | 1.4 | 51 9 40 | S 37%, Ca 31% |
| 243.3 | 41.1 | A | 41.9 | 1.8 | 33 65 2 | Cl 40%, Ca 38% |
| 246.0 | 40.7 | A | 5.92 | 0.3 | 0 43 57 | Ca 50%, Cl 20% |
| 248.0 | 40.3 | A | 10.3 | 0.4 | 2 98 0 | Ca 32%, S 25%, Cl 23% |
| 250.7 | 39.9 | A | 4.27 | 0.2 | 51 3 47 | Ca 34%, S 22%, Cl 20% |
| 253.1 | 39.5 | A | 24.8 | 1.1 | 21 48 31 | S 37%, Ca 30%, Cl 19% |
| 254.1 | 39.4 | A | 14.7 | 0.6 | 67 20 13 | Ca 49%, Cl 23%, S 15% |
| 256.0 | 39.1 | A | 1.68 | 0.1 | 8 61 31 | Ca 35%, S 30%, Cl 23% |
| 257.5 | 38.8 | A | 2.48 | 0.1 | 4 62 34 | S 29%, Ca 28%, Cl 27% |
| 259.3 | 38.6 | A | 2.11 | 0.1 | 0 60 40 | Ca 41%, S 27% |
| 260.7 | 38.4 | A | 4.79 | 0.2 | 4 0 96 | Ca 46%, Cl 25%, S 20% |
| 262.9 | 38.0 | A | 28.0 | 1.2 | 0 44 56 | Ca 35%, S 29% |
| 263.6 | 37.9 | A | 45.9 | 2.0 | 68 0 32 | S 32%, Ca 28%, O 17% |
| 265.6 | 37.6 | A | 15.0 | 0.6 | 17 0 83 | Al 32%, Ca 24%, O 23% |
| 269.0 | 37.2 | A | 8.42 | 0.4 | 2 16 82 | Ca 36%, O 24%, S 17% |
| 269.9 | 37.1 | A | 4.86 | 0.2 | 31 32 37 | S 36%, Ca 28%, O 18% |
| 271.1 | 36.9 | A | 10.6 | 0.5 | 73 16 12 | Ca 46%, S 19% |
| 273.4 | 36.6 | A | 15.0 | 0.7 | 8 0 92 | Ca 31%, Cl 26%, S 24% |
| 276.7 | 36.1 | A | 15.6 | 0.7 | 14 23 62 | Ca 44%, S 22%, Cl 16% |
| 278.5 | 35.9 | A | 2.16 | 0.1 | 40 15 45 | O 33%, Ca 21%, Al 17% |
| 285.2 | 35.1 | A | 2.97 | 0.1 | 90 7 3 | S 31%, O 26%, Ca 24% |
| 289.4 | 34.6 | A | 19.2 | 0.8 | 56 43 1 | S 33%, Ca 33%, Al 19% |
| 290.6 | 34.4 | A | 11.3 | 0.5 | 71 5 24 | S 33%, Ca 29%, O 16% |
| 295.9 | 33.8 | A | 0.887 | 0.0 | 13 51 36 | Al 62%, O 23% |
| 298.8 | 33.5 | A | 1.13 | 0.0 | 3 71 25 | Al 51%, O 20% |
| 299.4 | 33.4 | A | 15.5 | 0.7 | 78 21 1 | Ca 30%, Al 22%, O 19% |
| 310.2 | 32.2 | A | 13.1 | 0.6 | 29 68 3 | Ca 31%, S 29%, O 27% |
| 318.7 | 31.4 | A | 1.91 | 0.1 | 52 26 23 | S 31%, Ca 30%, O 27% |
| 319.6 | 31.3 | A | 3.27 | 0.1 | 88 2 10 | O 46%, Al 38% |
| 322.6 | 31.0 | A | 3.34 | 0.1 | 76 3 21 | Al 34%, O 31%, S 24% |
| 326.1 | 30.7 | A | 18.0 | 0.8 | 52 46 1 | O 60%, S 22% |
| 330.4 | 30.3 | A | 1.78 | 0.1 | 46 52 2 | O 52%, S 24%, Al 15% |
| 331.0 | 30.2 | A | 1.99 | 0.1 | 62 23 15 | O 56%, S 20%, Al 15% |
| 340.4 | 29.4 | A | 7.42 | 0.3 | 1 99 0 | O 45%, Al 32%, S 18% |
| 345.2 | 29.0 | A | 5.96 | 0.3 | 99 1 0 | Al 49%, O 39% |
| 347.1 | 28.8 | A | 11.2 | 0.5 | 37 62 0 | Al 35%, O 30%, S 26% |
| 349.1 | 28.6 | A | 3.25 | 0.1 | 98 1 0 | O 43%, Al 39% |
| 365.9 | 27.3 | A | 0.232 | 0.0 | 76 17 6 | O 51%, S 25%, Al 20% |
| 369.0 | 27.1 | A | 1.14 | 0.0 | 22 63 14 | O 45%, Al 27%, S 24% |
| 372.4 | 26.9 | A | 4.15 | 0.2 | 0 97 2 | O 40%, S 31%, Al 24% |
| 380.4 | 26.3 | A | 3.88 | 0.2 | 8 91 1 | O 41%, Al 30%, S 28% |
| 412.2 | 24.3 | A | 0.504 | 0.0 | 0 15 85 | O 45%, S 31%, Al 21% |
| 424.7 | 23.5 | A | 0.445 | 0.0 | 1 52 47 | Al 49%, S 31%, O 19% |
| 431.1 | 23.2 | A | 0.358 | 0.0 | 74 2 23 | Al 51%, S 31%, O 18% |
| 436.9 | 22.9 | A | 0.0262 | 0.0 | 41 25 34 | Al 61%, S 24% |
| 441.4 | 22.7 | A | 4.04 | 0.2 | 2 0 98 | Al 53%, S 28%, O 19% |
| 451.1 | 22.2 | A | 1.29 | 0.1 | 50 10 40 | Al 45%, S 31%, O 24% |
| 466.8 | 21.4 | A | 38.6 | 1.7 | 1 1 99 | Al 51%, O 29%, S 20% |
| 467.9 | 21.4 | A | 8.50 | 0.4 | 6 16 77 | Al 55%, S 30% |
| 489.7 | 20.4 | A | 2.12 | 0.1 | 70 30 0 | Al 56%, S 28%, O 16% |
| 501.7 | 19.9 | A | 19.5 | 0.8 | 52 44 4 | Al 58%, S 33% |
| 518.8 | 19.3 | A | 0.0365 | 0.0 | 12 46 41 | Al 72%, S 24% |
| 545.9 | 18.3 | A | 5.01 | 0.2 | 8 0 92 | Al 76% |
| 549.7 | 18.2 | A | 0.160 | 0.0 | 41 57 2 | Al 76%, S 17% |
| 553.6 | 18.1 | A | 1.52 | 0.1 | 37 1 62 | Al 82% |
| 555.0 | 18.0 | A | 19.8 | 0.9 | 0 0 100 | Al 77% |
| 559.7 | 17.9 | A | 8.81 | 0.4 | 2 2 96 | Al 82% |
| 565.8 | 17.7 | A | 3.29 | 0.1 | 11 3 86 | Al 78% |
| 567.3 | 17.6 | A | 13.0 | 0.6 | 2 10 89 | Al 69%, S 23% |
| 573.1 | 17.5 | A | 0.673 | 0.0 | 85 14 1 | Al 77% |
| 581.1 | 17.2 | A | 2.49 | 0.1 | 44 55 1 | Al 73%, S 18% |
| 597.3 | 16.7 | A | 18.0 | 0.8 | 0 0 100 | Al 73%, S 18% |
| 607.5 | 16.5 | A | 12.9 | 0.6 | 39 61 0 | Al 66%, S 25% |
| 646.5 | 15.5 | A | 191 | 8.3 | 22 77 1 | O 69%, Al 30%; stretches Al–O |
| 652.9 | 15.3 | A | 100.0 | 4.3 | 24 75 1 | O 74%, Al 25%; stretches Al–O |
| 655.2 | 15.3 | A | 109 | 4.7 | 99 1 0 | O 70%, Al 29%; stretches Al–O |
| 668.6 | 15.0 | A | 44.8 | 1.9 | 94 1 5 | O 75%, Al 24%; stretches Al–O |
| 672.5 | 14.9 | A | 118 | 5.1 | 94 6 0 | O 74%, Al 26%; stretches Al–O |
| 675.9 | 14.8 | A | 4.74 | 0.2 | 74 0 25 | O 73%, Al 26%; stretches Al–O |
| 678.6 | 14.7 | A | 4.32 | 0.2 | 9 71 21 | O 74%, Al 25%; stretches Al–O |
| 688.3 | 14.5 | A | 69.8 | 3.0 | 13 86 2 | O 74%, Al 25%; stretches Al–O |
| 692.4 | 14.4 | A | 35.9 | 1.6 | 23 76 1 | O 76%, Al 23%; stretches Al–O |
| 696.8 | 14.4 | A | 57.8 | 2.5 | 17 19 64 | O 73%, Al 26%; stretches Al–O |
| 701.8 | 14.2 | A | 96.2 | 4.2 | 5 95 1 | O 72%, Al 27%; stretches Al–O |
| 704.8 | 14.2 | A | 50.8 | 2.2 | 83 2 16 | O 77%, Al 23%; stretches Al–O |
| 719.0 | 13.9 | A | 13.4 | 0.6 | 1 16 82 | O 77%, Al 23%; stretches Al–O |
| 730.3 | 13.7 | A | 8.31 | 0.4 | 48 0 52 | O 82%, Al 18%; stretches Al–O |
| 734.3 | 13.6 | A | 5.10 | 0.2 | 33 8 59 | O 80%, Al 20%; stretches Al–O |
| 734.7 | 13.6 | A | 1.29 | 0.1 | 90 0 10 | O 81%, Al 19%; stretches Al–O |
| 748.0 | 13.4 | A | 5.44 | 0.2 | 0 2 98 | O 78%, Al 21%; stretches Al–O |
| 755.6 | 13.2 | A | 8.17 | 0.4 | 49 51 0 | O 80%, Al 19%; stretches Al–O |
| 761.0 | 13.1 | A | 5.32 | 0.2 | 34 40 26 | O 75%, Al 25%; stretches Al–O |
| 768.6 | 13.0 | A | 98.3 | 4.3 | 1 2 98 | O 73%, Al 26%; stretches Al–O |
| 773.3 | 12.9 | A | 18.9 | 0.8 | 98 1 1 | O 76%, Al 23%; stretches Al–O |
| 784.3 | 12.8 | A | 5.80 | 0.3 | 12 24 63 | O 69%, Al 30%; stretches Al–O |
| 793.1 | 12.6 | A | 19.1 | 0.8 | 3 32 65 | O 69%, Al 30%; stretches Al–O |
| 800.5 | 12.5 | A | 201 | 8.7 | 0 0 100 | O 75%, Al 25%; stretches Al–O |

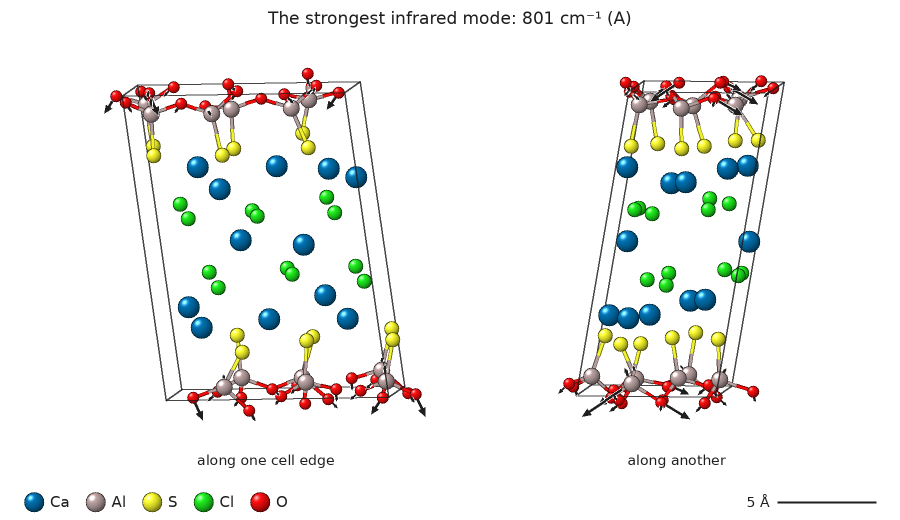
The strongest infrared mode of polymorph S2 of CaAlSClO, at 801 cm⁻¹ (A). Its kinetic energy and motion: O 75%, Al 25%; stretches Al–O. The arrows give the atoms' displacements, much enlarged and seen along two edges of the cell. Those under 15% of the largest are left out.

## The spectrum

A line's oscillator tensor is S(αβ) = 4π(e²/4πε₀) p(α) p(β)/V, with e²/4πε₀ = 14.400 eV Å and V = 1258.97 Å³, times 521.47² to put it in cm⁻². With ε∞, from the permittivity's run, in the last row:

| cm⁻¹ | S xx | yy | zz | yz | xz | xy |
| --- | --- | --- | --- | --- | --- | --- |
| 40.4 | 389 | 64 | 53 | 58 | 144 | 157 |
| 40.9 | 103 | 0 | 78 | 1 | 90 | 1 |
| 48.4 | 0 | 0 | 111 | 5 | -2 | 0 |
| 50.6 | 10 | 2 | 11 | 5 | 10 | 5 |
| 53.5 | 0 | 5 | 8 | 6 | -1 | -1 |
| 59.3 | 653 | 427 | 167 | -267 | 330 | -528 |
| 61.9 | 82 | 2 | 347 | -27 | -169 | 13 |
| 64.7 | 256 | 37 | 13 | -22 | 58 | -98 |
| 71.2 | 68 | 0 | 6 | -1 | -21 | 4 |
| 73.0 | 147 | 242 | 374 | 301 | 234 | 188 |
| 75.1 | 166 | 387 | 316 | -350 | -229 | 254 |
| 76.4 | 1003 | 45 | 10 | 21 | 98 | 212 |
| 78.9 | 7 | 13 | 3 | -6 | -4 | 10 |
| 79.9 | 29 | 753 | 851 | -800 | 157 | -148 |
| 82.2 | 0 | 425 | 335 | -377 | 4 | -4 |
| 82.7 | 22 | 1093 | 244 | -516 | -73 | 154 |
| 87.1 | 0 | 92 | 109 | 100 | -3 | -3 |
| 88.7 | 265 | 15 | 115 | -41 | 175 | -63 |
| 91.9 | 59 | 225 | 688 | -393 | -201 | 115 |
| 94.2 | 673 | 288 | 1 | -17 | 27 | -440 |
| 97.2 | 463 | 19 | 518 | 99 | -490 | -94 |
| 98.7 | 414 | 0 | 32 | -3 | 114 | -11 |
| 101.5 | 272 | 822 | 265 | -467 | 268 | -473 |
| 102.7 | 132 | 3 | 12 | -6 | -39 | 21 |
| 104.7 | 14 | 485 | 890 | -657 | 110 | -82 |
| 107.9 | 90 | 313 | 620 | -441 | 236 | -168 |
| 110.4 | 22 | 566 | 160 | -301 | -59 | 112 |
| 112.6 | 37 | 2 | 0 | 1 | -3 | -9 |
| 113.5 | 1030 | 152 | 70 | 103 | 269 | 396 |
| 116.7 | 243 | 204 | 0 | -2 | -2 | 223 |
| 119.7 | 29 | 121 | 1 | -9 | 5 | -59 |
| 122.4 | 91 | 19 | 0 | 1 | -2 | -42 |
| 124.5 | 16 | 14 | 59 | -29 | -30 | 15 |
| 125.9 | 36 | 27 | 298 | -90 | -103 | 31 |
| 129.2 | 467 | 891 | 0 | -8 | 6 | -645 |
| 129.9 | 2104 | 2201 | 2 | -59 | 58 | -2152 |
| 130.8 | 1598 | 1014 | 16 | -127 | 159 | -1272 |
| 133.7 | 866 | 4 | 494 | 43 | 654 | 58 |
| 135.0 | 561 | 170 | 3 | 22 | 40 | 309 |
| 135.6 | 38 | 161 | 8 | 36 | -18 | -78 |
| 136.4 | 493 | 620 | 786 | 698 | 622 | 553 |
| 138.4 | 279 | 795 | 253 | -448 | -265 | 471 |
| 142.9 | 138 | 442 | 2821 | -1116 | -624 | 247 |
| 143.3 | 7 | 222 | 53 | 108 | -19 | -39 |
| 147.5 | 110 | 706 | 409 | 537 | -212 | -278 |
| 148.4 | 200 | 321 | 438 | -375 | -296 | 254 |
| 151.8 | 21 | 33 | 6 | 14 | 11 | 26 |
| 152.7 | 21 | 4 | 29 | -10 | -24 | 9 |
| 156.9 | 207 | 47 | 220 | -101 | 213 | -98 |
| 157.7 | 0 | 813 | 144 | 342 | -8 | -19 |
| 160.8 | 27 | 868 | 1944 | -1299 | 230 | -153 |
| 162.5 | 1 | 2111 | 767 | -1272 | 34 | -56 |
| 163.9 | 7 | 952 | 363 | -588 | -49 | 80 |
| 165.8 | 1 | 13 | 66 | -29 | 6 | -3 |
| 167.1 | 4 | 29 | 424 | 111 | 41 | 11 |
| 168.2 | 589 | 3807 | 126 | 693 | -272 | -1497 |
| 170.8 | 531 | 412 | 64 | -162 | 184 | -468 |
| 172.6 | 63 | 43 | 432 | -136 | -165 | 52 |
| 174.5 | 12 | 503 | 96 | -220 | -34 | 79 |
| 176.8 | 1578 | 147 | 114 | -130 | 425 | -482 |
| 178.9 | 1501 | 81 | 219 | 133 | -574 | -349 |
| 180.7 | 516 | 51 | 67 | -58 | -185 | 162 |
| 183.2 | 1057 | 60 | 37 | -47 | 198 | -251 |
| 186.3 | 402 | 711 | 11 | 90 | -68 | -534 |
| 187.5 | 0 | 2796 | 91 | -505 | 4 | -21 |
| 188.6 | 795 | 2634 | 192 | -712 | 391 | -1447 |
| 190.8 | 1102 | 250 | 311 | -279 | -585 | 525 |
| 191.5 | 3245 | 3 | 1118 | -57 | -1904 | 97 |
| 193.8 | 270 | 49 | 224 | -105 | 246 | -115 |
| 196.3 | 1528 | 5252 | 986 | -2276 | 1228 | -2833 |
| 198.0 | 508 | 4593 | 3612 | -4073 | 1355 | -1528 |
| 199.7 | 274 | 828 | 626 | -720 | 414 | -476 |
| 202.0 | 1517 | 143 | 89 | 113 | -367 | -465 |
| 203.2 | 25 | 389 | 737 | -535 | 136 | -99 |
| 204.0 | 605 | 893 | 2342 | -1446 | -1190 | 735 |
| 206.3 | 217 | 1222 | 1146 | -1184 | -498 | 515 |
| 208.9 | 1944 | 4729 | 429 | 1425 | 913 | 3032 |
| 210.3 | 414 | 645 | 3331 | 1466 | 1174 | 517 |
| 211.0 | 1704 | 1 | 2623 | -47 | -2114 | 38 |
| 213.5 | 900 | 106 | 14 | 38 | 111 | 308 |
| 216.4 | 37 | 31 | 915 | -167 | -184 | 34 |
| 218.6 | 6927 | 1881 | 4727 | -2981 | -5722 | 3609 |
| 221.7 | 1430 | 1 | 154 | -12 | 469 | -35 |
| 228.6 | 1215 | 6586 | 737 | -2203 | 946 | -2828 |
| 230.5 | 4683 | 432 | 942 | -638 | -2101 | 1422 |
| 233.0 | 384 | 3674 | 15961 | 7657 | 2474 | 1187 |
| 233.4 | 21048 | 1168 | 1440 | -1297 | -5505 | 4959 |
| 235.9 | 2026 | 784 | 2278 | -1337 | 2148 | -1261 |
| 237.7 | 890 | 4100 | 6397 | 5122 | 2386 | 1910 |
| 238.9 | 3351 | 9 | 1373 | 109 | 2145 | 170 |
| 239.6 | 7928 | 1429 | 6217 | 2980 | -7021 | -3365 |
| 243.3 | 6649 | 13014 | 487 | 2518 | 1800 | 9302 |
| 246.0 | 10 | 1227 | 1608 | 1405 | 130 | 113 |
| 248.0 | 104 | 4835 | 6 | -173 | 25 | -711 |
| 250.7 | 1038 | 51 | 965 | 223 | 1001 | 231 |
| 253.1 | 2514 | 5720 | 3714 | 4609 | -3056 | -3792 |
| 254.1 | 4726 | 1449 | 895 | -1139 | -2057 | 2617 |
| 256.0 | 65 | 493 | 249 | -350 | 127 | -179 |
| 257.5 | 47 | 735 | 410 | 549 | -139 | -186 |
| 259.3 | 1 | 609 | 404 | 496 | -16 | -19 |
| 260.7 | 91 | 0 | 2215 | -33 | 450 | -7 |
| 262.9 | 0 | 5937 | 7537 | 6689 | 36 | 32 |
| 263.6 | 15035 | 1 | 7057 | 79 | 10300 | 115 |
| 265.6 | 1210 | 9 | 5989 | 227 | -2692 | -102 |
| 269.0 | 78 | 644 | 3330 | -1464 | -509 | 224 |
| 269.9 | 734 | 740 | 864 | 800 | 796 | 737 |
| 271.1 | 3703 | 797 | 594 | -688 | 1484 | -1718 |
| 273.4 | 577 | 17 | 6614 | -330 | -1954 | 98 |
| 276.7 | 1081 | 1738 | 4664 | -2847 | 2246 | -1371 |
| 278.5 | 416 | 156 | 469 | -270 | -442 | 254 |
| 285.2 | 1290 | 95 | 45 | 66 | -242 | -350 |
| 289.4 | 5155 | 3942 | 117 | 678 | -775 | -4508 |
| 290.6 | 3855 | 284 | 1279 | 602 | 2221 | 1046 |
| 295.9 | 55 | 219 | 153 | 183 | 92 | 110 |
| 298.8 | 17 | 388 | 139 | 232 | 48 | 81 |
| 299.4 | 5792 | 1591 | 73 | -341 | 650 | -3036 |
| 310.2 | 1803 | 4300 | 182 | -885 | 573 | -2785 |
| 318.7 | 475 | 236 | 209 | -222 | 315 | -335 |
| 319.6 | 1386 | 36 | 154 | -74 | -462 | 223 |
| 322.6 | 1218 | 47 | 340 | 126 | 644 | 238 |
| 326.1 | 4504 | 4012 | 125 | -707 | -749 | 4251 |
| 330.4 | 391 | 447 | 18 | 90 | 84 | 418 |
| 331.0 | 591 | 223 | 144 | -179 | 292 | -363 |
| 340.4 | 36 | 3528 | 5 | 132 | 13 | 355 |
| 345.2 | 2849 | 18 | 0 | 2 | -30 | -225 |
| 347.1 | 2009 | 3373 | 16 | -235 | 181 | -2603 |
| 349.1 | 1538 | 23 | 2 | 7 | 57 | 189 |
| 365.9 | 85 | 19 | 7 | 12 | -24 | -41 |
| 369.0 | 122 | 346 | 79 | 165 | -98 | -206 |
| 372.4 | 10 | 1939 | 45 | -297 | 21 | -139 |
| 380.4 | 147 | 1701 | 17 | 170 | 50 | 500 |
| 412.2 | 0 | 35 | 207 | -85 | 2 | -1 |
| 424.7 | 3 | 111 | 100 | -105 | 18 | -19 |
| 431.1 | 128 | 4 | 40 | 13 | -72 | -22 |
| 436.9 | 5 | 3 | 4 | -4 | -5 | 4 |
| 441.4 | 42 | 2 | 1902 | 62 | -281 | -9 |
| 451.1 | 308 | 65 | 250 | 127 | 277 | 141 |
| 466.8 | 143 | 110 | 18316 | -1419 | -1619 | 125 |
| 467.9 | 259 | 664 | 3167 | 1450 | 905 | 414 |
| 489.7 | 710 | 310 | 0 | 9 | 13 | 469 |
| 501.7 | 4887 | 4135 | 351 | -1205 | -1310 | 4495 |
| 518.8 | 2 | 8 | 7 | -8 | -4 | 4 |
| 545.9 | 192 | 10 | 2207 | -149 | -651 | 44 |
| 549.7 | 32 | 43 | 2 | 9 | -8 | -37 |
| 553.6 | 274 | 6 | 453 | 53 | -352 | -42 |
| 555.0 | 1 | 2 | 9531 | -131 | 70 | -1 |
| 559.7 | 89 | 79 | 4072 | -569 | -601 | 84 |
| 565.8 | 179 | 43 | 1358 | -243 | -493 | 88 |
| 567.3 | 96 | 617 | 5519 | 1845 | 729 | 244 |
| 573.1 | 274 | 45 | 4 | -14 | -34 | 111 |
| 581.1 | 532 | 656 | 10 | 82 | -74 | -591 |
| 597.3 | 0 | 15 | 8663 | -358 | 53 | -2 |
| 607.5 | 2432 | 3749 | 5 | -132 | 106 | -3020 |
| 646.5 | 20487 | 71042 | 580 | -6421 | 3448 | -38150 |
| 652.9 | 11432 | 36044 | 630 | -4766 | -2684 | 20299 |
| 655.2 | 51717 | 767 | 1 | 27 | 226 | 6300 |
| 668.6 | 20320 | 198 | 1016 | 449 | 4544 | 2007 |
| 672.5 | 53508 | 3290 | 213 | -837 | -3376 | 13267 |
| 675.9 | 1698 | 2 | 580 | -33 | -992 | 57 |
| 678.6 | 178 | 1472 | 427 | 792 | 276 | 512 |
| 688.3 | 4288 | 28736 | 569 | 4044 | -1562 | -11100 |
| 692.4 | 3928 | 13104 | 225 | -1715 | -939 | 7174 |
| 696.8 | 4764 | 5203 | 17841 | 9635 | 9220 | 4979 |
| 701.8 | 2272 | 43762 | 262 | 3383 | -771 | -9971 |
| 704.8 | 20205 | 429 | 3807 | -1277 | -8770 | 2943 |
| 719.0 | 90 | 1045 | 5336 | -2361 | 692 | -306 |
| 730.3 | 1903 | 1 | 2093 | 55 | 1996 | 52 |
| 734.3 | 813 | 201 | 1439 | 538 | 1081 | 404 |
| 734.7 | 554 | 1 | 64 | -7 | -189 | 20 |
| 748.0 | 0 | 59 | 2558 | -389 | -36 | 5 |
| 755.6 | 1917 | 1997 | 17 | -186 | 182 | -1957 |
| 761.0 | 879 | 1015 | 663 | -821 | 764 | -945 |
| 768.6 | 259 | 808 | 46230 | -6111 | -3461 | 457 |
| 773.3 | 8911 | 80 | 94 | 87 | 914 | 847 |
| 784.3 | 341 | 680 | 1767 | -1096 | -777 | 482 |
| 793.1 | 248 | 2962 | 5996 | 4214 | 1219 | 857 |
| 800.5 | 131 | 336 | 96189 | 5682 | 3552 | 210 |
| ε∞ | 3.252 | 3.198 | 3.131 | -0.002 | 0.008 | -0.019 |

Each line is a damped oscillator, which adds S/(ω₀² − ω² − iγω) to ε∞. A harmonic calculation gives no γ, so for drawing and tabulating the curves it is set to 3 cm⁻¹ plus 2% of ω₀, which is a setting and not a result. The peaks' heights rest on that, and their areas don't. With the complex index N = √ε, the reflectivity at normal incidence is |(N − 1)/(N + 1)|² and the absorption coefficient is 4πω Im N, with ω in cm⁻¹. Where a line is strong enough for its longitudinal frequency to lie well above it compared with the damping, the real part of the permittivity along its polarisation is negative over much of the range between the two, so light of that polarisation is strongly reflected there (a reststrahlen band), with a peak reflectivity that depends on the assumed damping. The permittivity has off-diagonal entries, which mix the polarisations, so these curves from its diagonal are approximate.

| cm⁻¹ | ε xx (real, imaginary) | ε yy (real, imaginary) | ε zz (real, imaginary) | Reflectivity along x, y, z (%) | Mean absorption (cm⁻¹) |
| --- | --- | --- | --- | --- | --- |
| 10 | 7.81, 0.02 | 7.33, 0.01 | 7.05, 0.01 | 22.4 21.2 20.5 | 0.355 |
| 20 | 7.96, 0.05 | 7.41, 0.03 | 7.14, 0.03 | 22.7 21.4 20.7 | 1.68 |
| 30 | 8.35, 0.15 | 7.57, 0.06 | 7.34, 0.07 | 23.6 21.8 21.2 | 6.15 |
| 40 | 8.77, 3.07 | 7.81, 0.47 | 7.72, 0.84 | 26.3 22.4 22.3 | 125 |
| 50 | 7.99, 0.40 | 8.11, 0.21 | 7.30, 0.59 | 22.8 23.1 21.2 | 45.4 |
| 60 | 7.61, 2.87 | 7.74, 1.75 | 8.03, 1.53 | 23.9 23.0 23.4 | 275 |
| 70 | 8.23, 1.10 | 9.14, 0.88 | 8.36, 0.97 | 23.6 25.4 23.8 | 148 |
| 80 | 6.15, 1.34 | 8.89, 4.40 | 7.34, 3.58 | 18.8 28.1 24.4 | 546 |
| 90 | 7.96, 1.38 | 6.62, 1.33 | 6.93, 1.87 | 23.2 20.0 21.3 | 322 |
| 100 | 6.56, 2.11 | 7.93, 1.95 | 6.60, 1.74 | 20.7 23.5 20.3 | 454 |
| 110 | 7.98, 1.31 | 6.77, 2.07 | 5.17, 1.58 | 23.2 21.1 16.4 | 446 |
| 120 | 7.84, 1.23 | 7.85, 1.18 | 6.65, 0.51 | 22.8 22.8 19.6 | 265 |
| 130 | 8.14, 6.55 | 7.69, 6.14 | 7.75, 1.01 | 30.5 29.3 22.5 | 1249 |
| 140 | 4.72, 1.67 | 5.86, 2.45 | 7.97, 2.89 | 15.3 19.6 24.6 | 808 |
| 150 | 6.42, 0.82 | 6.80, 1.79 | 5.75, 1.72 | 19.1 20.9 18.2 | 539 |
| 160 | 7.73, 0.72 | 9.00, 4.01 | 7.32, 3.18 | 22.3 27.7 23.8 | 911 |
| 170 | 9.03, 1.85 | 4.89, 4.41 | 6.17, 1.48 | 25.7 22.6 19.0 | 1084 |
| 180 | 8.57, 3.68 | 7.72, 2.12 | 7.50, 1.13 | 26.6 23.2 22.0 | 904 |
| 190 | 9.15, 5.00 | 7.11, 5.76 | 9.65, 2.55 | 29.2 28.1 27.3 | 1763 |
| 200 | 8.00, 3.69 | 3.45, 6.86 | 8.32, 5.17 | 25.7 29.6 28.4 | 2470 |
| 210 | 9.31, 4.97 | 3.11, 5.39 | 7.48, 6.56 | 29.4 25.1 29.9 | 2768 |
| 220 | 8.78, 7.08 | 5.59, 3.17 | 6.54, 5.27 | 31.9 20.5 26.5 | 2514 |
| 230 | 13.21, 12.67 | 6.72, 7.22 | 11.89, 9.59 | 41.7 30.7 37.7 | 3998 |
| 240 | -0.77, 13.22 | 5.20, 9.09 | -1.00, 10.84 | 48.1 34.4 45.6 | 6745 |
| 250 | 0.80, 5.88 | -0.45, 7.37 | 2.76, 5.10 | 30.8 38.5 24.4 | 5043 |
| 260 | 2.55, 6.66 | -0.57, 4.67 | 5.10, 8.68 | 29.8 33.0 33.5 | 5134 |
| 270 | -1.89, 5.43 | -0.66, 2.69 | -2.54, 8.19 | 41.7 29.4 46.7 | 6355 |
| 280 | -0.03, 2.64 | 0.47, 1.59 | -4.36, 3.54 | 22.9 12.6 61.4 | 4878 |
| 290 | 0.41, 4.79 | 1.13, 2.34 | -1.69, 1.50 | 28.5 13.7 50.6 | 4547 |
| 300 | -0.54, 3.29 | 1.37, 1.58 | -0.57, 0.68 | 29.4 8.1 40.5 | 3576 |
| 310 | 0.44, 1.70 | 1.71, 2.05 | 0.40, 0.44 | 13.6 10.7 6.1 | 2355 |
| 320 | 1.36, 2.04 | 2.03, 1.19 | 0.96, 0.46 | 11.1 6.2 1.3 | 1836 |
| 330 | 0.30, 1.78 | 1.60, 1.49 | 1.26, 0.29 | 15.6 7.3 0.7 | 2128 |
| 340 | 1.42, 1.16 | 2.03, 1.73 | 1.63, 0.17 | 5.2 8.9 1.6 | 1541 |
| 350 | 0.44, 1.53 | 1.16, 1.16 | 1.94, 0.13 | 12.5 5.5 2.8 | 1901 |
| 360 | 1.02, 0.42 | 1.86, 0.43 | 2.20, 0.11 | 1.0 2.9 3.8 | 602 |
| 370 | 1.52, 0.26 | 2.31, 0.76 | 2.41, 0.13 | 1.3 5.4 4.7 | 607 |
| 380 | 1.86, 0.19 | 2.02, 0.71 | 2.59, 0.10 | 2.5 4.3 5.5 | 553 |
| 390 | 2.12, 0.12 | 2.14, 0.24 | 2.78, 0.09 | 3.5 3.7 6.3 | 248 |
| 400 | 2.34, 0.10 | 2.44, 0.13 | 2.97, 0.10 | 4.4 4.8 7.1 | 174 |
| 410 | 2.54, 0.09 | 2.65, 0.10 | 3.16, 0.15 | 5.2 5.7 7.9 | 175 |
| 420 | 2.71, 0.09 | 2.82, 0.10 | 3.35, 0.17 | 6.0 6.5 8.6 | 179 |
| 430 | 2.86, 0.11 | 2.95, 0.09 | 3.61, 0.25 | 6.6 7.0 9.7 | 223 |
| 440 | 2.99, 0.10 | 3.09, 0.08 | 3.85, 0.60 | 7.1 7.6 10.9 | 378 |
| 450 | 3.11, 0.14 | 3.23, 0.10 | 4.07, 0.65 | 7.7 8.1 11.7 | 429 |
| 460 | 3.23, 0.13 | 3.37, 0.13 | 4.85, 1.76 | 8.1 8.7 15.8 | 896 |
| 470 | 3.33, 0.17 | 3.40, 0.21 | 1.65, 3.05 | 8.6 8.8 16.5 | 2076 |
| 480 | 3.51, 0.17 | 3.54, 0.15 | 1.81, 0.75 | 9.3 9.4 3.8 | 725 |
| 490 | 3.68, 0.36 | 3.73, 0.27 | 2.44, 0.33 | 10.0 10.2 5.0 | 555 |
| 500 | 3.61, 0.80 | 3.70, 0.68 | 2.81, 0.26 | 10.3 10.4 6.5 | 969 |
| 510 | 3.20, 0.37 | 3.36, 0.32 | 3.06, 0.20 | 8.2 8.8 7.5 | 527 |
| 520 | 3.45, 0.17 | 3.59, 0.16 | 3.33, 0.20 | 9.0 9.6 8.6 | 311 |
| 530 | 3.66, 0.14 | 3.77, 0.13 | 3.65, 0.28 | 9.8 10.3 9.9 | 315 |
| 540 | 3.84, 0.15 | 3.95, 0.13 | 4.07, 0.60 | 10.5 10.9 11.7 | 493 |
| 550 | 3.99, 0.19 | 4.12, 0.15 | 4.19, 1.46 | 11.1 11.6 13.4 | 1007 |
| 560 | 4.14, 0.21 | 4.31, 0.21 | 2.97, 1.94 | 11.7 12.3 11.5 | 1495 |
| 570 | 4.32, 0.25 | 4.46, 0.28 | 2.33, 1.26 | 12.3 12.8 7.2 | 1250 |
| 580 | 4.52, 0.29 | 4.68, 0.33 | 2.72, 0.57 | 13.0 13.6 6.5 | 769 |
| 590 | 4.78, 0.31 | 4.98, 0.36 | 3.19, 0.72 | 13.9 14.6 8.6 | 871 |
| 600 | 5.17, 0.46 | 5.42, 0.58 | 2.62, 1.00 | 15.2 16.1 7.2 | 1330 |
| 610 | 5.41, 0.69 | 5.62, 0.90 | 2.69, 0.38 | 16.1 16.9 6.1 | 1152 |
| 620 | 6.02, 0.76 | 6.34, 1.00 | 2.99, 0.22 | 18.0 19.0 7.2 | 1083 |
| 630 | 7.05, 1.30 | 7.65, 1.89 | 3.23, 0.19 | 21.0 22.9 8.2 | 1674 |
| 640 | 8.48, 3.11 | 9.06, 5.37 | 3.45, 0.21 | 25.8 29.6 9.0 | 3865 |
| 650 | 7.57, 7.10 | 2.99, 9.22 | 3.60, 0.29 | 31.0 36.0 9.7 | 8421 |
| 660 | 3.24, 7.29 | 0.13, 4.33 | 3.78, 0.32 | 30.9 28.2 10.4 | 8484 |
| 670 | 1.82, 8.14 | 2.01, 2.58 | 4.00, 0.46 | 34.9 13.6 11.3 | 7619 |
| 680 | -1.41, 4.66 | 3.49, 3.17 | 4.25, 0.64 | 38.1 17.1 12.3 | 7714 |
| 690 | -0.10, 2.95 | 2.63, 5.47 | 4.56, 1.29 | 24.6 25.8 14.2 | 8218 |
| 700 | 0.25, 2.92 | 0.19, 5.69 | 3.52, 1.87 | 21.9 32.2 12.5 | 9679 |
| 710 | -0.60, 2.07 | -1.67, 2.84 | 3.33, 1.13 | 28.3 40.9 9.9 | 9083 |
| 720 | 0.08, 0.98 | -0.66, 1.23 | 3.55, 1.04 | 15.3 32.8 10.5 | 5904 |
| 730 | 0.66, 0.75 | 0.14, 0.68 | 3.78, 0.91 | 4.7 13.6 11.1 | 3586 |
| 740 | 0.98, 0.54 | 0.70, 0.47 | 4.17, 0.90 | 1.7 2.4 12.4 | 2331 |
| 750 | 1.37, 0.49 | 1.09, 0.44 | 4.75, 1.24 | 1.6 1.1 14.7 | 2184 |
| 760 | 1.57, 0.59 | 1.24, 0.45 | 5.42, 2.34 | 2.4 1.2 18.4 | 2928 |
| 770 | 1.62, 0.80 | 1.39, 0.34 | 3.81, 3.97 | 3.5 1.2 20.2 | 4420 |
| 780 | 1.30, 0.58 | 1.58, 0.29 | 3.46, 2.72 | 1.9 1.6 15.3 | 3436 |
| 790 | 1.47, 0.29 | 1.68, 0.35 | 4.50, 3.86 | 1.3 2.1 20.6 | 3646 |
| 800 | 1.64, 0.18 | 1.65, 0.26 | 1.72, 6.89 | 1.6 1.8 31.7 | 6081 |
| 810 | 1.79, 0.12 | 1.76, 0.15 | -1.49, 3.45 | 2.1 2.1 38.1 | 5838 |
| 820 | 1.91, 0.09 | 1.89, 0.10 | -0.60, 1.39 | 2.6 2.5 30.0 | 3769 |
| 830 | 2.01, 0.07 | 1.98, 0.08 | 0.20, 0.72 | 3.0 2.9 11.9 | 2000 |
| 840 | 2.09, 0.06 | 2.07, 0.06 | 0.72, 0.44 | 3.3 3.2 2.1 | 1022 |
| 850 | 2.16, 0.05 | 2.14, 0.05 | 1.08, 0.30 | 3.6 3.5 0.5 | 632 |
| 860 | 2.22, 0.05 | 2.20, 0.05 | 1.34, 0.21 | 3.9 3.8 0.7 | 446 |
| 870 | 2.28, 0.04 | 2.25, 0.04 | 1.53, 0.16 | 4.1 4.0 1.2 | 339 |
| 880 | 2.33, 0.04 | 2.30, 0.04 | 1.69, 0.13 | 4.3 4.2 1.7 | 272 |
| 890 | 2.37, 0.03 | 2.34, 0.03 | 1.81, 0.10 | 4.5 4.4 2.2 | 225 |
| 900 | 2.41, 0.03 | 2.38, 0.03 | 1.92, 0.09 | 4.7 4.6 2.6 | 191 |
| 910 | 2.45, 0.03 | 2.42, 0.03 | 2.00, 0.07 | 4.9 4.7 3.0 | 165 |
| 920 | 2.48, 0.02 | 2.45, 0.02 | 2.08, 0.06 | 5.0 4.9 3.3 | 145 |
| 930 | 2.51, 0.02 | 2.48, 0.02 | 2.14, 0.05 | 5.1 5.0 3.6 | 129 |
| 940 | 2.54, 0.02 | 2.51, 0.02 | 2.20, 0.05 | 5.3 5.1 3.8 | 116 |
| 950 | 2.57, 0.02 | 2.54, 0.02 | 2.25, 0.04 | 5.4 5.2 4.0 | 105 |
| 960 | 2.59, 0.02 | 2.56, 0.02 | 2.30, 0.04 | 5.5 5.3 4.2 | 95.5 |

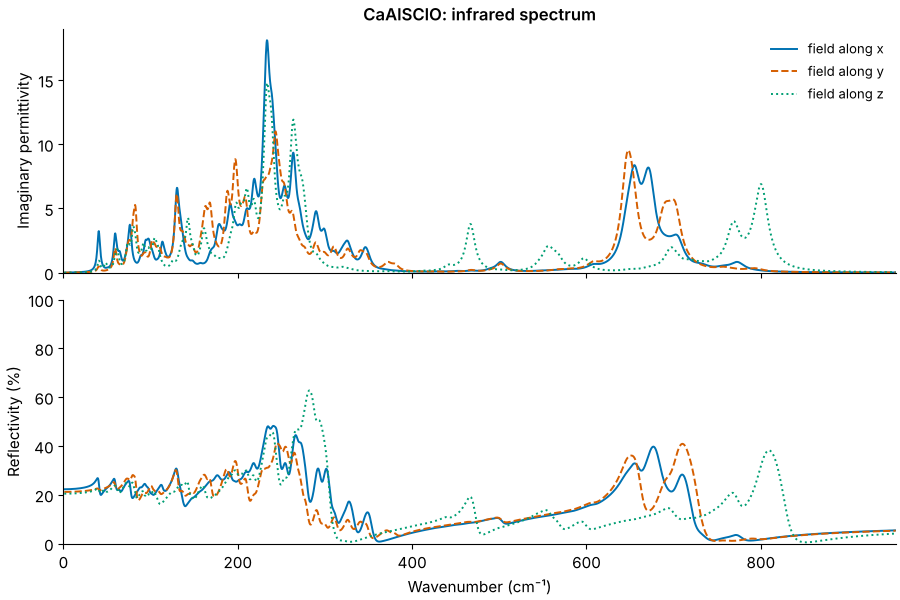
The imaginary permittivity (top) and the reflectivity at normal incidence (bottom) of polymorph S2 of CaAlSClO, for light polarised along each Cartesian axis. Each line has an assumed width of 3 cm⁻¹ plus 2% of its frequency.

Without damping, the widest bands of negative permittivity are 705–721 cm⁻¹ along x; 702–718 cm⁻¹ along y; 801–830 cm⁻¹ along z.

## Error bars

The whole strength is 2305 ± 108 km/mol per formula unit. Worked out again, it changes by 107.9 with the Born charges raised by the program's estimate of their error.

The error bars are numerical, and rounded up. They leave out the functional's own error, which is usually the larger, and all effects of temperature.

## Limits

Widths are assumed. Overtones, combinations, free carriers and the shifts that a powder's grains cause are left out.
